# Infrared spectrum and reflectivity: Ce2CuSi3S9F, polymorph F1

The nominal charges in Ce2CuSi3S9F are Ce +3, Cu +1, Si +4, S -2 and F -1.

The state of this polymorph that was run is F1-1.

## The lines

A vibration absorbs infrared light if it moves charge. Its dipole p is the sum over the atoms of the Born charge times the mass-weighted eigenvector over the root of the mass. The modes are from r²SCAN+rVV10 with a Hubbard U of 3.66 eV on Ce and the Born charges from HSE06, both in our DFT code. A line's strength, averaged over directions, is 974.88 |p|² in km/mol of cells, with p in e/√amu. For the strongest, at 446 cm⁻¹ (B), that is 974.88 × 1.14004 = 1111.4 km/mol, or 555.7 for each of the cell's 2 formula units.

The log of the vibrations tells of the spins and the U.

| cm⁻¹ | µm | Symmetry | Strength (km/mol per formula unit) | Share of all (%) | Share along x, y, z (%) | Kinetic energy and motion |
| --- | --- | --- | --- | --- | --- | --- |
| 39.3 | 254.1 | A (∥ b) | 0.877 | 0.0 | 0 0 100 | S 45%, Ce 42% |
| 41.0 | 244.2 | B (⊥ b) | 7.12 | 0.1 | 3 97 0 | Ce 50%, S 28%, Cu 17% |
| 45.5 | 219.9 | A (∥ b) | 1.14 | 0.0 | 0 0 100 | Cu 61%, Ce 17% |
| 51.2 | 195.4 | A (∥ b) | 0.0688 | 0.0 | 0 0 100 | Ce 40%, S 26%, Cu 23% |
| 54.0 | 185.2 | B (⊥ b) | 0.194 | 0.0 | 17 83 0 | Cu 73% |
| 59.4 | 168.3 | A (∥ b) | 0.0897 | 0.0 | 0 0 100 | S 37%, Ce 36% |
| 63.3 | 157.9 | A (∥ b) | 4.85 | 0.1 | 0 0 100 | Ce 42%, S 36% |
| 63.6 | 157.1 | B (⊥ b) | 12.3 | 0.2 | 63 37 0 | S 49%, Ce 26%, F 16% |
| 71.1 | 140.6 | B (⊥ b) | 2.94 | 0.0 | 37 63 0 | Ce 59%, S 23%, Cu 16% |
| 73.0 | 137.1 | A (∥ b) | 0.390 | 0.0 | 0 0 100 | Ce 52%, S 33% |
| 81.7 | 122.4 | B (⊥ b) | 0.731 | 0.0 | 75 25 0 | Ce 51%, S 23%, Cu 19% |
| 83.4 | 119.9 | A (∥ b) | 75.9 | 1.3 | 0 0 100 | Ce 45%, S 33% |
| 87.4 | 114.4 | B (⊥ b) | 4.09 | 0.1 | 100 0 0 | Ce 63%, S 25% |
| 90.1 | 110.9 | B (⊥ b) | 9.18 | 0.2 | 7 93 0 | S 55%, Ce 17%, Cu 16% |
| 90.6 | 110.4 | A (∥ b) | 20.4 | 0.3 | 0 0 100 | Cu 39%, Ce 28%, S 25% |
| 92.1 | 108.6 | A (∥ b) | 2.77 | 0.0 | 0 0 100 | Ce 67%, S 20% |
| 98.5 | 101.6 | B (⊥ b) | 7.38 | 0.1 | 21 79 0 | Ce 40%, S 25%, Cu 20% |
| 107.2 | 93.3 | A (∥ b) | 21.0 | 0.4 | 0 0 100 | S 44%, Ce 24% |
| 113.1 | 88.5 | B (⊥ b) | 137 | 2.3 | 28 72 0 | S 43%, Ce 35% |
| 114.1 | 87.7 | A (∥ b) | 30.6 | 0.5 | 0 0 100 | S 35%, Ce 24%, F 22% |
| 122.7 | 81.5 | B (⊥ b) | 54.1 | 0.9 | 72 28 0 | S 36%, F 20%, Ce 19% |
| 124.7 | 80.2 | B (⊥ b) | 61.1 | 1.0 | 52 48 0 | S 42%, F 24%, Ce 20% |
| 124.7 | 80.2 | A (∥ b) | 7.80 | 0.1 | 0 0 100 | S 55%, Ce 20% |
| 129.8 | 77.0 | A (∥ b) | 0.0020 | 0.0 | 0 0 100 | S 49%, Cu 21% |
| 130.7 | 76.5 | B (⊥ b) | 13.4 | 0.2 | 67 33 0 | S 55%, Cu 21% |
| 134.4 | 74.4 | B (⊥ b) | 89.4 | 1.5 | 100 0 0 | S 63% |
| 136.9 | 73.0 | A (∥ b) | 27.4 | 0.5 | 0 0 100 | S 55%, Si 17% |
| 141.7 | 70.6 | A (∥ b) | 17.3 | 0.3 | 0 0 100 | S 62% |
| 145.4 | 68.8 | B (⊥ b) | 95.7 | 1.6 | 83 17 0 | S 65%, Ce 17% |
| 146.2 | 68.4 | A (∥ b) | 3.13 | 0.1 | 0 0 100 | S 73% |
| 148.9 | 67.2 | B (⊥ b) | 85.1 | 1.4 | 80 20 0 | S 60%, Si 17% |
| 149.2 | 67.0 | A (∥ b) | 5.46 | 0.1 | 0 0 100 | S 55% |
| 155.3 | 64.4 | B (⊥ b) | 23.8 | 0.4 | 70 30 0 | S 67%, Si 22% |
| 155.5 | 64.3 | A (∥ b) | 0.0064 | 0.0 | 0 0 100 | S 50%, Ce 22% |
| 157.5 | 63.5 | B (⊥ b) | 80.4 | 1.3 | 99 1 0 | S 72% |
| 165.2 | 60.5 | B (⊥ b) | 24.1 | 0.4 | 32 68 0 | S 65% |
| 167.5 | 59.7 | A (∥ b) | 12.7 | 0.2 | 0 0 100 | S 83% |
| 178.6 | 56.0 | A (∥ b) | 1.75 | 0.0 | 0 0 100 | S 73% |
| 182.3 | 54.8 | B (⊥ b) | 32.8 | 0.5 | 32 68 0 | S 83% |
| 183.9 | 54.4 | A (∥ b) | 9.39 | 0.2 | 0 0 100 | S 76% |
| 185.9 | 53.8 | B (⊥ b) | 3.51 | 0.1 | 31 69 0 | S 71% |
| 193.9 | 51.6 | A (∥ b) | 0.0085 | 0.0 | 0 0 100 | S 84% |
| 194.5 | 51.4 | B (⊥ b) | 21.1 | 0.4 | 71 29 0 | S 76% |
| 197.0 | 50.8 | B (⊥ b) | 0.758 | 0.0 | 63 37 0 | S 71% |
| 197.9 | 50.5 | A (∥ b) | 13.9 | 0.2 | 0 0 100 | S 80% |
| 203.0 | 49.3 | B (⊥ b) | 8.98 | 0.2 | 78 22 0 | S 69% |
| 208.9 | 47.9 | A (∥ b) | 1.80 | 0.0 | 0 0 100 | S 75% |
| 224.4 | 44.6 | B (⊥ b) | 36.8 | 0.6 | 1 99 0 | S 67% |
| 224.5 | 44.6 | A (∥ b) | 6.90 | 0.1 | 0 0 100 | S 82% |
| 227.1 | 44.0 | A (∥ b) | 108 | 1.8 | 0 0 100 | S 72% |
| 232.6 | 43.0 | B (⊥ b) | 28.6 | 0.5 | 69 31 0 | S 82% |
| 233.9 | 42.8 | A (∥ b) | 63.1 | 1.1 | 0 0 100 | S 85% |
| 239.1 | 41.8 | B (⊥ b) | 92.0 | 1.5 | 91 9 0 | S 86% |
| 242.4 | 41.2 | A (∥ b) | 2.41 | 0.0 | 0 0 100 | S 79%, Si 16% |
| 243.4 | 41.1 | B (⊥ b) | 95.5 | 1.6 | 94 6 0 | S 85% |
| 252.6 | 39.6 | A (∥ b) | 0.133 | 0.0 | 0 0 100 | S 79% |
| 257.9 | 38.8 | B (⊥ b) | 28.1 | 0.5 | 0 100 0 | S 80% |
| 268.4 | 37.3 | A (∥ b) | 3.62 | 0.1 | 0 0 100 | S 85% |
| 271.7 | 36.8 | B (⊥ b) | 304 | 5.1 | 1 99 0 | S 75% |
| 274.8 | 36.4 | A (∥ b) | 0.854 | 0.0 | 0 0 100 | S 59%, F 23% |
| 279.8 | 35.7 | B (⊥ b) | 186 | 3.1 | 74 26 0 | S 75% |
| 283.4 | 35.3 | A (∥ b) | 3.46 | 0.1 | 0 0 100 | S 71% |
| 285.9 | 35.0 | B (⊥ b) | 22.8 | 0.4 | 93 7 0 | S 63%, F 22% |
| 293.4 | 34.1 | A (∥ b) | 0.0060 | 0.0 | 0 0 100 | S 84% |
| 293.7 | 34.0 | B (⊥ b) | 49.6 | 0.8 | 32 68 0 | S 89% |
| 329.3 | 30.4 | B (⊥ b) | 130 | 2.2 | 20 80 0 | S 82% |
| 329.8 | 30.3 | A (∥ b) | 17.1 | 0.3 | 0 0 100 | S 83% |
| 341.9 | 29.2 | B (⊥ b) | 67.9 | 1.1 | 82 18 0 | S 86% |
| 342.9 | 29.2 | A (∥ b) | 49.1 | 0.8 | 0 0 100 | S 82% |
| 374.3 | 26.7 | B (⊥ b) | 45.4 | 0.8 | 80 20 0 | S 82% |
| 377.8 | 26.5 | A (∥ b) | 2.68 | 0.0 | 0 0 100 | S 85% |
| 390.0 | 25.6 | B (⊥ b) | 1.12 | 0.0 | 93 7 0 | S 93% |
| 392.3 | 25.5 | A (∥ b) | 13.5 | 0.2 | 0 0 100 | S 91% |
| 432.6 | 23.1 | A (∥ b) | 0.519 | 0.0 | 0 0 100 | S 80%; stretches Si–S |
| 435.6 | 23.0 | B (⊥ b) | 32.5 | 0.5 | 0 100 0 | S 81%; stretches Si–S |
| 446.4 | 22.4 | B (⊥ b) | 556 | 9.3 | 5 95 0 | S 53%, Si 47%; stretches Si–S |
| 456.1 | 21.9 | A (∥ b) | 19.2 | 0.3 | 0 0 100 | S 54%, Si 45%; stretches Si–S |
| 480.0 | 20.8 | A (∥ b) | 277 | 4.6 | 0 0 100 | Si 54%, S 46%; stretches Si–S |
| 480.2 | 20.8 | B (⊥ b) | 330 | 5.5 | 82 18 0 | Si 54%, S 45%; stretches Si–S |
| 507.8 | 19.7 | A (∥ b) | 77.5 | 1.3 | 0 0 100 | Si 61%, S 38%; stretches Si–S |
| 522.5 | 19.1 | B (⊥ b) | 74.0 | 1.2 | 40 60 0 | Si 64%, S 35%; stretches Si–S |
| 537.0 | 18.6 | A (∥ b) | 215 | 3.6 | 0 0 100 | Si 63%, S 37%; stretches Si–S |
| 542.0 | 18.5 | A (∥ b) | 5.58 | 0.1 | 0 0 100 | Si 62%, S 38%; stretches Si–S |
| 543.4 | 18.4 | B (⊥ b) | 426 | 7.1 | 7 93 0 | Si 62%, S 38%; stretches Si–S |
| 545.1 | 18.3 | B (⊥ b) | 101 | 1.7 | 100 0 0 | Si 62%, S 37%; stretches Si–S |
| 575.9 | 17.4 | A (∥ b) | 90.0 | 1.5 | 0 0 100 | Si 63%, S 37%; stretches Si–S |
| 579.2 | 17.3 | B (⊥ b) | 544 | 9.1 | 79 21 0 | Si 64%, S 35%; stretches Si–S |
| 584.6 | 17.1 | A (∥ b) | 46.2 | 0.8 | 0 0 100 | Si 63%, S 36%; stretches Si–S |
| 585.7 | 17.1 | B (⊥ b) | 229 | 3.8 | 71 29 0 | Si 59%, S 39%; stretches Si–S |
| 595.7 | 16.8 | A (∥ b) | 160 | 2.7 | 0 0 100 | Si 57%, S 40%; stretches Si–S |
| 597.9 | 16.7 | B (⊥ b) | 131 | 2.2 | 20 80 0 | Si 59%, S 40%; stretches Si–S |
| 886.9 | 11.3 | A (∥ b) | 94.0 | 1.6 | 0 0 100 | F 54%, Si 45%; stretches Si–F |
| 888.8 | 11.3 | B (⊥ b) | 180 | 3.0 | 94 6 0 | F 54%, Si 45%; stretches Si–F |

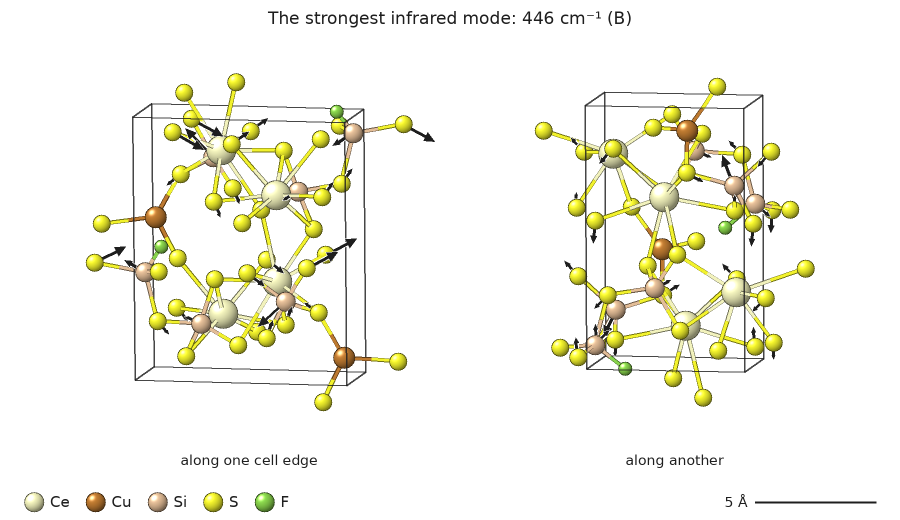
The strongest infrared mode of polymorph F1 of Ce2CuSi3S9F, at 446 cm⁻¹ (B). Its kinetic energy and motion: S 53%, Si 47%; stretches Si–S. The arrows give the atoms' displacements, much enlarged and seen along two edges of the cell. Those under 15% of the largest are left out.

## The spectrum

A line's oscillator tensor is S(αβ) = 4π(e²/4πε₀) p(α) p(β)/V, with e²/4πε₀ = 14.400 eV Å and V = 714.09 Å³, times 521.47² to put it in cm⁻². With ε∞, from the permittivity's run, in the last row:

| cm⁻¹ | S xx | yy | zz | yz | xz | xy |
| --- | --- | --- | --- | --- | --- | --- |
| 39.3 | 0 | 0 | 124 | 0 | 0 | 0 |
| 41.0 | 28 | 978 | 0 | 0 | 0 | 165 |
| 45.5 | 0 | 0 | 162 | 0 | 0 | 0 |
| 51.2 | 0 | 0 | 10 | 0 | 0 | 0 |
| 54.0 | 5 | 23 | 0 | 0 | 0 | -10 |
| 59.4 | 0 | 0 | 13 | 0 | 0 | 0 |
| 63.3 | 0 | 0 | 686 | 0 | 0 | 0 |
| 63.6 | 1096 | 648 | 0 | 0 | 0 | -843 |
| 71.1 | 155 | 262 | 0 | 0 | 0 | -201 |
| 73.0 | 0 | 0 | 55 | 0 | 0 | 0 |
| 81.7 | 77 | 26 | 0 | 0 | 0 | 45 |
| 83.4 | 0 | 0 | 10733 | 0 | 2 | 0 |
| 87.4 | 578 | 0 | 0 | 0 | 0 | -9 |
| 90.1 | 96 | 1201 | 0 | 0 | 0 | 340 |
| 90.6 | 0 | 0 | 2881 | 0 | 0 | 0 |
| 92.1 | 0 | 0 | 391 | 0 | 0 | 0 |
| 98.5 | 221 | 823 | 0 | 0 | 0 | 426 |
| 107.2 | 0 | 0 | 2969 | 0 | 0 | 0 |
| 113.1 | 5450 | 13986 | 0 | -2 | -1 | 8731 |
| 114.1 | 0 | 0 | 4324 | 0 | 1 | 0 |
| 122.7 | 5510 | 2139 | 0 | 0 | -1 | -3433 |
| 124.7 | 4468 | 4163 | 0 | 0 | -1 | -4313 |
| 124.7 | 0 | 0 | 1102 | 0 | 0 | 0 |
| 129.8 | 0 | 0 | 0 | 0 | 0 | 0 |
| 130.7 | 1278 | 622 | 0 | 0 | 0 | -892 |
| 134.4 | 12633 | 4 | 0 | 0 | -2 | 233 |
| 136.9 | 0 | 0 | 3877 | 0 | 1 | 0 |
| 141.7 | 0 | 0 | 2449 | 0 | 0 | 0 |
| 145.4 | 11203 | 2323 | 0 | -1 | -2 | 5102 |
| 146.2 | 0 | 0 | 442 | 0 | 0 | 0 |
| 148.9 | 9565 | 2465 | 0 | -1 | -2 | 4856 |
| 149.2 | 0 | 0 | 771 | 0 | 0 | 0 |
| 155.3 | 2342 | 1023 | 0 | 0 | 0 | -1548 |
| 155.5 | 0 | 0 | 1 | 0 | 0 | 0 |
| 157.5 | 11251 | 119 | 0 | 0 | -2 | -1156 |
| 165.2 | 1092 | 2320 | 0 | 0 | 0 | 1591 |
| 167.5 | 0 | 0 | 1801 | 0 | 0 | 0 |
| 178.6 | 0 | 0 | 247 | 0 | 0 | 0 |
| 182.3 | 1489 | 3149 | 0 | 0 | 0 | -2165 |
| 183.9 | 0 | 0 | 1327 | 0 | 0 | 0 |
| 185.9 | 153 | 344 | 0 | 0 | 0 | 229 |
| 193.9 | 0 | 0 | 1 | 0 | 0 | 0 |
| 194.5 | 2109 | 873 | 0 | 0 | 0 | -1357 |
| 197.0 | 68 | 39 | 0 | 0 | 0 | -52 |
| 197.9 | 0 | 0 | 1971 | 0 | 0 | 0 |
| 203.0 | 988 | 282 | 0 | 0 | 0 | -528 |
| 208.9 | 0 | 0 | 255 | 0 | 0 | 0 |
| 224.4 | 29 | 5174 | 0 | 0 | 0 | -389 |
| 224.5 | 0 | 0 | 976 | 0 | 0 | 0 |
| 227.1 | 0 | 0 | 15231 | 1 | 2 | 0 |
| 232.6 | 2799 | 1242 | 0 | 0 | 0 | -1865 |
| 233.9 | 0 | 0 | 8915 | 0 | 1 | 0 |
| 239.1 | 11821 | 1186 | 0 | 1 | -2 | -3745 |
| 242.4 | 0 | 0 | 341 | 0 | 0 | 0 |
| 243.4 | 12713 | 781 | 0 | 0 | -2 | -3151 |
| 252.6 | 0 | 0 | 19 | 0 | 0 | 0 |
| 257.9 | 0 | 3974 | 0 | 0 | 0 | 6 |
| 268.4 | 0 | 0 | 512 | 0 | 0 | 0 |
| 271.7 | 509 | 42489 | 0 | -2 | 0 | 4648 |
| 274.8 | 0 | 0 | 121 | 0 | 0 | 0 |
| 279.8 | 19356 | 6889 | 0 | -2 | -3 | 11548 |
| 283.4 | 0 | 0 | 490 | 0 | 0 | 0 |
| 285.9 | 2997 | 230 | 0 | 0 | 0 | -831 |
| 293.4 | 0 | 0 | 1 | 0 | 0 | 0 |
| 293.7 | 2237 | 4769 | 0 | 0 | 0 | -3267 |
| 329.3 | 3666 | 14651 | 0 | -2 | -1 | 7329 |
| 329.8 | 0 | 0 | 2413 | 0 | 0 | 0 |
| 341.9 | 7908 | 1687 | 0 | -1 | -1 | 3652 |
| 342.9 | 0 | 0 | 6934 | 0 | 1 | 0 |
| 374.3 | 5135 | 1288 | 0 | 0 | -1 | -2572 |
| 377.8 | 0 | 0 | 379 | 0 | 0 | 0 |
| 390.0 | 148 | 10 | 0 | 0 | 0 | 39 |
| 392.3 | 0 | 0 | 1909 | 0 | 0 | 0 |
| 432.6 | 0 | 0 | 73 | 0 | 0 | 0 |
| 435.6 | 11 | 4579 | 0 | 0 | 0 | -229 |
| 446.4 | 3627 | 74931 | 0 | -5 | -1 | 16485 |
| 456.1 | 0 | 0 | 2716 | 0 | 0 | 0 |
| 480.0 | 0 | 0 | 39182 | 1 | 6 | 0 |
| 480.2 | 38524 | 8196 | 0 | 2 | -5 | -17769 |
| 507.8 | 0 | 0 | 10959 | 0 | 2 | 0 |
| 522.5 | 4199 | 6258 | 0 | 1 | 0 | -5126 |
| 537.0 | 0 | 0 | 30443 | 1 | 5 | 0 |
| 542.0 | 0 | 0 | 788 | 0 | 0 | 0 |
| 543.4 | 4330 | 55823 | 0 | -4 | -1 | 15547 |
| 545.1 | 14246 | 3 | 0 | 0 | -2 | -193 |
| 575.9 | 0 | 0 | 12726 | 0 | 2 | 0 |
| 579.2 | 60632 | 16268 | 0 | 4 | -8 | -31406 |
| 584.6 | 0 | 0 | 6524 | 0 | 1 | 0 |
| 585.7 | 23145 | 9235 | 0 | -3 | -4 | 14620 |
| 595.7 | 0 | 0 | 22570 | 1 | 3 | 0 |
| 597.9 | 3654 | 14809 | 0 | -2 | -1 | 7356 |
| 886.9 | 0 | 0 | 13285 | 0 | 2 | 0 |
| 888.8 | 24055 | 1430 | 0 | 1 | -3 | -5864 |
| ε∞ | 4.988 | 5.046 | 4.887 | 0.000 | 0.000 | 0.129 |

Each line is a damped oscillator, which adds S/(ω₀² − ω² − iγω) to ε∞. A harmonic calculation gives no γ, so for drawing and tabulating the curves it is set to 3 cm⁻¹ plus 2% of ω₀, which is a setting and not a result. The peaks' heights rest on that, and their areas don't. With the complex index N = √ε, the reflectivity at normal incidence is |(N − 1)/(N + 1)|² and the absorption coefficient is 4πω Im N, with ω in cm⁻¹. Where a line is strong enough for its longitudinal frequency to lie well above it compared with the damping, the real part of the permittivity along its polarisation is negative over much of the range between the two, so light of that polarisation is strongly reflected there (a reststrahlen band), with a peak reflectivity that depends on the assumed damping. The permittivity has off-diagonal entries, which mix the polarisations, so these curves from its diagonal are approximate.

| cm⁻¹ | ε xx (real, imaginary) | ε yy (real, imaginary) | ε zz (real, imaginary) | Reflectivity along x, y, z (%) | Mean absorption (cm⁻¹) |
| --- | --- | --- | --- | --- | --- |
| 10 | 10.48, 0.02 | 10.04, 0.03 | 9.51, 0.02 | 27.9 27.1 26.0 | 0.458 |
| 20 | 10.58, 0.04 | 10.26, 0.07 | 9.67, 0.06 | 28.1 27.5 26.4 | 2.17 |
| 30 | 10.76, 0.06 | 10.86, 0.23 | 10.04, 0.12 | 28.4 28.6 27.1 | 8.01 |
| 40 | 11.09, 0.24 | 12.44, 5.17 | 10.20, 0.97 | 29.0 33.6 27.5 | 152 |
| 50 | 11.51, 0.20 | 9.15, 0.42 | 10.47, 0.45 | 29.7 25.3 27.9 | 35.6 |
| 60 | 13.08, 1.20 | 10.79, 0.83 | 12.52, 1.19 | 32.2 28.5 31.4 | 116 |
| 70 | 10.76, 1.00 | 9.94, 1.12 | 13.17, 1.29 | 28.5 27.1 32.4 | 149 |
| 80 | 12.14, 0.62 | 10.91, 0.54 | 22.81, 9.56 | 30.7 28.7 45.0 | 385 |
| 90 | 12.23, 1.34 | 11.92, 3.35 | 2.34, 10.07 | 31.0 31.5 38.5 | 1007 |
| 100 | 14.39, 1.23 | 12.41, 2.47 | 5.16, 1.96 | 34.1 31.7 17.0 | 392 |
| 110 | 19.85, 5.07 | 21.20, 10.68 | 5.46, 5.08 | 41.0 44.6 24.9 | 1240 |
| 120 | 18.96, 8.24 | 4.97, 6.38 | 3.05, 2.19 | 41.8 28.0 12.6 | 1391 |
| 130 | 14.73, 10.15 | 2.04, 3.27 | 5.57, 1.68 | 40.1 17.1 17.7 | 1395 |
| 140 | 8.83, 8.64 | 6.28, 1.63 | 3.64, 4.93 | 34.5 19.4 23.5 | 1622 |
| 150 | -1.46, 16.26 | 4.11, 3.89 | 2.80, 1.78 | 52.1 20.2 10.5 | 2747 |
| 160 | -6.95, 9.63 | 5.48, 1.55 | 4.70, 0.66 | 60.8 17.2 13.9 | 2377 |
| 170 | -0.86, 1.85 | 5.19, 1.18 | 4.33, 1.36 | 32.8 15.9 13.6 | 1269 |
| 180 | 2.80, 1.65 | 7.23, 2.18 | 5.61, 0.99 | 10.0 22.3 16.9 | 817 |
| 190 | 3.86, 1.33 | 5.80, 1.02 | 5.65, 0.74 | 12.1 17.5 16.9 | 557 |
| 200 | 4.01, 1.32 | 6.46, 0.69 | 5.53, 1.42 | 12.6 19.1 17.2 | 638 |
| 210 | 5.03, 0.68 | 7.47, 0.53 | 6.92, 0.92 | 14.9 21.6 20.4 | 372 |
| 220 | 6.80, 0.82 | 9.10, 1.66 | 9.75, 2.66 | 20.1 25.7 27.6 | 787 |
| 230 | 9.47, 2.83 | 7.18, 1.91 | 2.70, 8.33 | 27.3 21.9 34.2 | 2455 |
| 240 | 6.39, 10.41 | 8.01, 1.69 | 0.24, 2.33 | 36.8 23.5 19.0 | 3044 |
| 250 | 0.59, 2.79 | 9.70, 1.50 | 2.39, 0.62 | 18.9 26.8 5.3 | 1573 |
| 260 | 3.88, 1.11 | 11.36, 3.94 | 3.44, 0.34 | 11.7 31.1 9.1 | 1031 |
| 270 | 6.48, 1.94 | 12.89, 16.88 | 3.88, 0.42 | 20.3 45.8 10.8 | 2857 |
| 280 | 3.97, 8.81 | -1.40, 7.03 | 4.25, 0.30 | 34.2 41.3 12.1 | 4492 |
| 290 | 1.05, 2.53 | 1.80, 2.66 | 4.41, 0.19 | 15.2 14.2 12.6 | 2191 |
| 300 | 2.16, 0.92 | 2.24, 1.35 | 4.74, 0.14 | 5.4 7.4 13.7 | 966 |
| 310 | 3.42, 0.48 | 4.05, 0.76 | 5.06, 0.16 | 9.2 11.8 14.8 | 458 |
| 320 | 4.41, 0.58 | 5.72, 1.30 | 5.46, 0.30 | 12.8 17.6 16.1 | 635 |
| 330 | 4.54, 1.65 | 3.76, 4.83 | 5.51, 1.08 | 14.8 23.1 16.8 | 2346 |
| 340 | 4.58, 2.40 | 3.16, 1.40 | 5.59, 1.74 | 16.6 10.1 17.8 | 1841 |
| 350 | 3.27, 0.85 | 3.86, 0.55 | 4.00, 0.76 | 9.1 10.9 11.6 | 823 |
| 360 | 4.17, 0.44 | 4.64, 0.35 | 4.59, 0.25 | 11.9 13.5 13.3 | 370 |
| 370 | 4.82, 0.96 | 5.22, 0.45 | 4.96, 0.19 | 14.6 15.4 14.5 | 553 |
| 380 | 3.85, 0.75 | 5.36, 0.40 | 5.16, 0.26 | 11.0 15.8 15.2 | 527 |
| 390 | 4.35, 0.29 | 5.90, 0.31 | 5.34, 0.49 | 12.4 17.4 15.8 | 392 |
| 400 | 4.71, 0.19 | 6.46, 0.36 | 5.16, 0.25 | 13.7 19.0 15.1 | 283 |
| 410 | 5.03, 0.17 | 7.18, 0.51 | 5.43, 0.15 | 14.7 20.9 16.0 | 284 |
| 420 | 5.34, 0.19 | 8.24, 0.89 | 5.69, 0.16 | 15.7 23.5 16.7 | 402 |
| 430 | 5.69, 0.26 | 10.07, 2.23 | 5.96, 0.20 | 16.8 27.8 17.6 | 802 |
| 440 | 6.14, 0.55 | 11.86, 7.28 | 6.31, 0.29 | 18.2 35.0 18.6 | 2181 |
| 450 | 5.94, 0.84 | -1.10, 10.50 | 6.83, 0.60 | 17.8 45.3 20.0 | 5091 |
| 460 | 6.68, 0.76 | 0.39, 2.52 | 7.05, 1.03 | 19.7 18.8 20.8 | 2659 |
| 470 | 7.95, 1.91 | 2.67, 1.36 | 8.33, 2.05 | 23.5 8.6 24.4 | 2153 |
| 480 | 5.47, 6.50 | 3.25, 1.95 | 5.64, 6.69 | 28.5 12.1 29.0 | 6022 |
| 490 | 2.65, 2.01 | 3.41, 0.86 | 3.12, 2.17 | 11.2 9.7 12.7 | 2865 |
| 500 | 3.97, 0.80 | 4.35, 0.61 | 4.70, 1.46 | 11.5 12.6 14.9 | 1419 |
| 510 | 4.88, 0.63 | 5.25, 0.75 | 4.28, 2.06 | 14.4 15.7 15.0 | 1689 |
| 520 | 5.51, 1.03 | 6.05, 1.59 | 4.95, 1.19 | 16.7 18.8 15.2 | 1749 |
| 530 | 5.78, 1.04 | 6.63, 2.16 | 6.14, 2.40 | 17.5 20.9 20.1 | 2451 |
| 540 | 6.55, 2.17 | 6.93, 6.34 | 2.92, 3.80 | 20.7 29.0 19.2 | 5644 |
| 550 | 4.96, 2.19 | 0.75, 4.16 | 3.07, 1.24 | 17.0 24.7 9.4 | 4950 |
| 560 | 6.23, 1.62 | 2.31, 1.56 | 4.13, 0.85 | 19.3 8.5 12.2 | 2394 |
| 570 | 8.09, 3.53 | 3.78, 1.59 | 4.99, 1.50 | 25.6 12.5 15.8 | 3196 |
| 580 | 4.32, 8.97 | 3.46, 3.13 | 4.20, 2.32 | 34.4 16.9 15.5 | 7294 |
| 590 | -0.43, 4.51 | 2.40, 2.38 | 3.95, 2.52 | 31.8 12.6 15.6 | 7124 |
| 600 | 0.55, 1.79 | 1.72, 2.11 | 2.03, 2.25 | 13.2 11.1 11.8 | 5599 |
| 610 | 1.55, 0.77 | 1.92, 0.76 | 2.40, 0.73 | 3.2 4.1 5.7 | 2054 |
| 620 | 2.25, 0.43 | 2.48, 0.37 | 2.94, 0.34 | 4.4 5.2 7.1 | 926 |
| 630 | 2.70, 0.28 | 2.86, 0.23 | 3.27, 0.20 | 6.0 6.7 8.3 | 546 |
| 640 | 3.01, 0.19 | 3.12, 0.16 | 3.50, 0.14 | 7.3 7.7 9.2 | 371 |
| 650 | 3.25, 0.15 | 3.31, 0.12 | 3.66, 0.10 | 8.2 8.5 9.8 | 273 |
| 660 | 3.43, 0.12 | 3.46, 0.09 | 3.79, 0.08 | 8.9 9.1 10.3 | 213 |
| 670 | 3.58, 0.09 | 3.59, 0.08 | 3.89, 0.06 | 9.5 9.6 10.7 | 173 |
| 680 | 3.70, 0.08 | 3.70, 0.07 | 3.98, 0.05 | 10.0 10.0 11.0 | 145 |
| 690 | 3.80, 0.07 | 3.79, 0.06 | 4.05, 0.05 | 10.4 10.3 11.3 | 124 |
| 700 | 3.89, 0.06 | 3.87, 0.05 | 4.11, 0.04 | 10.7 10.6 11.5 | 108 |
| 710 | 3.97, 0.05 | 3.94, 0.04 | 4.16, 0.04 | 11.0 10.9 11.7 | 95.6 |
| 720 | 4.04, 0.05 | 4.00, 0.04 | 4.21, 0.03 | 11.3 11.1 11.9 | 86.0 |
| 730 | 4.11, 0.04 | 4.05, 0.03 | 4.26, 0.03 | 11.5 11.3 12.0 | 78.3 |
| 740 | 4.16, 0.04 | 4.10, 0.03 | 4.30, 0.03 | 11.7 11.5 12.2 | 72.3 |
| 750 | 4.22, 0.04 | 4.15, 0.03 | 4.33, 0.02 | 11.9 11.7 12.3 | 67.6 |
| 760 | 4.27, 0.03 | 4.19, 0.03 | 4.37, 0.02 | 12.1 11.8 12.4 | 64.1 |
| 770 | 4.31, 0.03 | 4.23, 0.02 | 4.40, 0.02 | 12.3 11.9 12.6 | 61.7 |
| 780 | 4.36, 0.03 | 4.26, 0.02 | 4.43, 0.02 | 12.4 12.1 12.7 | 60.4 |
| 790 | 4.40, 0.03 | 4.30, 0.02 | 4.46, 0.02 | 12.6 12.2 12.8 | 60.4 |
| 800 | 4.45, 0.04 | 4.33, 0.02 | 4.49, 0.02 | 12.7 12.3 12.9 | 62.0 |
| 810 | 4.50, 0.04 | 4.36, 0.02 | 4.52, 0.02 | 12.9 12.4 13.0 | 65.8 |
| 820 | 4.54, 0.04 | 4.38, 0.02 | 4.55, 0.03 | 13.1 12.5 13.1 | 72.7 |
| 830 | 4.60, 0.05 | 4.41, 0.02 | 4.59, 0.03 | 13.3 12.6 13.2 | 84.9 |
| 840 | 4.66, 0.07 | 4.44, 0.02 | 4.63, 0.04 | 13.5 12.7 13.3 | 107 |
| 850 | 4.75, 0.10 | 4.46, 0.02 | 4.68, 0.06 | 13.8 12.8 13.5 | 148 |
| 860 | 4.86, 0.16 | 4.49, 0.02 | 4.75, 0.10 | 14.1 12.9 13.8 | 235 |
| 870 | 5.01, 0.32 | 4.51, 0.03 | 4.84, 0.21 | 14.7 13.0 14.1 | 454 |
| 880 | 5.12, 0.77 | 4.54, 0.06 | 4.86, 0.51 | 15.3 13.0 14.3 | 1103 |
| 890 | 4.34, 1.29 | 4.51, 0.09 | 4.34, 0.67 | 13.5 12.9 12.7 | 1818 |
| 900 | 3.86, 0.61 | 4.49, 0.05 | 4.20, 0.28 | 10.9 12.9 11.9 | 882 |
| 910 | 4.01, 0.26 | 4.52, 0.02 | 4.29, 0.13 | 11.2 13.0 12.2 | 385 |
| 920 | 4.15, 0.14 | 4.54, 0.02 | 4.37, 0.07 | 11.7 13.0 12.4 | 210 |
| 930 | 4.24, 0.09 | 4.56, 0.01 | 4.42, 0.05 | 12.0 13.1 12.6 | 134 |
| 940 | 4.31, 0.06 | 4.57, 0.01 | 4.45, 0.03 | 12.2 13.2 12.7 | 95.3 |
| 950 | 4.36, 0.04 | 4.59, 0.01 | 4.48, 0.02 | 12.4 13.2 12.8 | 72.8 |
| 960 | 4.40, 0.03 | 4.60, 0.01 | 4.51, 0.02 | 12.6 13.3 12.9 | 58.5 |
| 970 | 4.43, 0.03 | 4.62, 0.01 | 4.53, 0.02 | 12.7 13.3 13.0 | 48.8 |
| 980 | 4.46, 0.02 | 4.63, 0.01 | 4.54, 0.01 | 12.8 13.3 13.1 | 41.9 |
| 990 | 4.49, 0.02 | 4.64, 0.01 | 4.56, 0.01 | 12.9 13.4 13.1 | 36.7 |
| 1000 | 4.51, 0.02 | 4.65, 0.01 | 4.57, 0.01 | 12.9 13.4 13.1 | 32.7 |
| 1010 | 4.53, 0.01 | 4.66, 0.01 | 4.58, 0.01 | 13.0 13.5 13.2 | 29.6 |
| 1020 | 4.54, 0.01 | 4.67, 0.01 | 4.59, 0.01 | 13.1 13.5 13.2 | 27.0 |
| 1030 | 4.56, 0.01 | 4.68, 0.01 | 4.60, 0.01 | 13.1 13.5 13.3 | 24.9 |

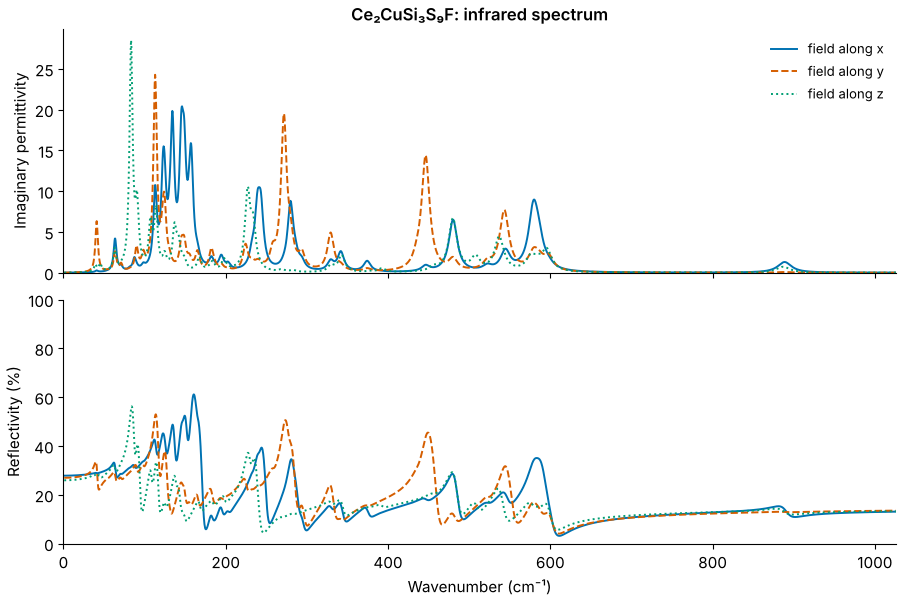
The imaginary permittivity (top) and the reflectivity at normal incidence (bottom) of polymorph F1 of Ce2CuSi3S9F, for light polarised along each Cartesian axis. Each line has an assumed width of 3 cm⁻¹ plus 2% of its frequency.

Without damping, the widest bands of negative permittivity are 586–595 cm⁻¹ along x; 447–461 cm⁻¹ along y; 234–241 cm⁻¹ along z.

## Error bars

The whole strength is 5980 ± 3 km/mol per formula unit. Worked out again, it changes by 2.0 with the field's response from the other k-mesh.

The error bars are numerical, and rounded up. They leave out the functional's own error, which is usually the larger, and all effects of temperature.

## Limits

Widths are assumed. Overtones, combinations, free carriers and the shifts that a powder's grains cause are left out.
